# Isotope shifts of the vibrations: TiMn2Se4O2, polymorph S24

The nominal charges in TiMn2Se4O2 are Ti +4, Mn +4, Se -2 and O -2.

The modes are from r²SCAN+rVV10 with a Hubbard U of 4.41 eV on Mn, in our DFT code. The log of the vibrations tells of the spins and the U.

Changing an isotope changes the masses and leaves the force constants alone, so the shifts show which atoms each line belongs to. The dynamical matrix was built again from the force constants that were calculated for the vibrations at Γ, with each of the elements below in turn given another mass, and modes were paired by the overlap of their eigenvectors. A star marks a pair whose squared overlap is under 0.7, where the new mass mixes neighbouring modes and the shift means little. The masses are physical constants.

| Element | Usual mass (amu) | Substituted mass (amu) |
| --- | --- | --- |
| O | 15.999 | 17.999 |
| Ti | 47.867 | 49.945 |
| Se | 78.971 | 81.917 |

| cm⁻¹ | Symmetry | O's share (%), and shift with ¹⁸O (cm⁻¹) | Ti's share (%), and shift with ⁵⁰Ti (cm⁻¹) | Se's share (%), and shift with ⁸²Se (cm⁻¹) |
| --- | --- | --- | --- | --- |
| 23.7 | A | 4, -0.06 | 6, -0.03 | 68, -0.30 |
| 31.9 | A | 2, -0.04 | 2, -0.02 | 88, -0.51 |
| 35.1 | A | 4, -0.09 | 7, -0.05 | 67, -0.43 |
| 45.2 | A | 0, -0.01 | 0, 0.00 | 93, -0.76 |
| 50.0 | A | 1, -0.03 | 2, -0.02 | 89, -0.81 |
| 54.9 | A | 0, -0.01 | 1, -0.01 | 70, -0.70 |
| 60.6 | A | 3, -0.10 | 4, -0.06 | 70, -0.78 |
| 67.2 | A | 3, -0.12 | 4, -0.06 | 73, -0.90 |
| 79.0 | A | 5, -0.22 | 8, -0.14 | 59, -0.86 |
| 89.4 | A | 12, -0.68 | 13, -0.26 | 27, -0.44 |
| 96.1 | A | 6, -0.39 | 12, -0.26 | 60, -1.12 |
| 99.2 | A | 5, -0.28 | 11, -0.23 | 71, -1.25 |
| 103.1 | A | 3, -0.17 | 4, -0.08 | 73, -1.34 |
| 110.1 | A | 0, -0.01 | 1, -0.02 | 97, -1.94 |
| 111.7 | A | 4, -0.31 | 8, -0.21 | 58, -1.18 |
| 119.7 | A | 2, -0.14 | 3, -0.09 | 76, -1.81 |
| 120.9 | A | 3, -0.26 | 7, -0.18 | 41, -0.78 |
| 127.7 | A | 5, -0.43 | 7, -0.20 | 41, -0.98 |
| 139.3 | A | 15, -1.33 | 42, -1.23 | 11, -0.27 |
| 145.0 | A | 2, -0.25 | 3, -0.10 | 62, -1.69 |
| 149.8 | A | 1, -0.13 | 1, -0.02 | 34, -0.95 |
| 151.6 | A | 8, -0.83 | 7, -0.22 | 68, -2.09 |
| 152.6 | A | 4, -0.20 | 2, -0.05 | 86, -2.15 |
| 160.4 | A | 1, -0.15 | 1, -0.03 | 70, -2.02 |
| 170.1 | A | 3, -0.31 | 1, -0.02 | 51, -1.57 |
| 185.7 | A | 4, -0.43 | 6, -0.26 | 55, -1.82 |
| 190.4 | A | 3, -0.45 | 4, -0.17 | 44, -1.50 |
| 198.3 | A | 16, -2.85* | 29, -1.64 | 17, -0.69 |
| 198.6 | A | 25, -2.94* | 15, -0.60 | 14, -0.47 |
| 203.6 | A | 15, -1.35 | 38, -1.29 | 15, -0.50 |
| 208.0 | A | 1, -0.13 | 1, -0.03 | 34, -1.25 |
| 217.3 | A | 6, -1.17 | 15, -0.81 | 61, -3.17* |
| 218.7 | A | 4, -0.44 | 7, -0.21 | 80, -2.43* |
| 226.4 | A | 29, -3.71 | 14, -0.67 | 15, -0.59 |
| 238.9 | A | 1, -0.21 | 0, -0.01 | 27, -1.15 |
| 248.8 | A | 11, -2.19 | 18, -0.90 | 28, -1.23 |
| 253.2 | A | 63, -8.47 | 34, -1.75 | 0, -0.02 |
| 263.6 | A | 78, -11.13 | 8, -0.44 | 7, -0.32 |
| 293.1 | A | 1, -0.38 | 0, -0.02 | 98, -5.25 |
| 305.1 | A | 54, -9.30 | 31, -2.06 | 5, -0.26 |
| 306.2 | A | 0, -0.01 | 0, 0.00 | 99, -5.52 |
| 330.1 | A | 20, -3.81 | 72, -4.95 | 5, -0.29 |
| 363.0 | A | 78, -15.85 | 20, -1.50 | 1, -0.05 |
| 391.1 | A | 86, -18.96 | 8, -0.58 | 1, -0.07 |
| 412.8 | A | 84, -19.83 | 5, -0.43 | 0, -0.01 |
| 457.7 | A | 90, -23.62 | 9, -0.85 | 1, -0.05 |
| 464.8 | A | 85, -22.30 | 14, -1.38 | 0, -0.01 |
| 508.8 | A | 81, -23.17 | 18, -1.86 | 0, -0.02 |
| 617.9 | A | 97, -34.12 | 3, -0.42 | 0, -0.01 |
| 751.5 | A | 78, -33.34 | 22, -3.35 | 0, -0.01 |
| 833.1 | A | 75, -35.21 | 25, -4.35 | 0, -0.01 |

For a small change of mass, or a mode that the element dominates, and unless the mode mixes with a near one of its own symmetry, a shift is close to ω[√(1 − s(1 − m/m′)) − 1], where m and m′ are the two masses and s is the element's share of the kinetic energy. That is exact for a diatomic molecule, and for any mode to first order in the change of mass. For the mode at 833 cm⁻¹ (A) with ¹⁸O that is 833.1 × [√(1 − 0.747 × 0.1111) − 1] = -35.34 cm⁻¹, against -35.21 from the whole matrix. The shifts are harmonic, and leave out the change of volume and the disorder of a mixture of isotopes.

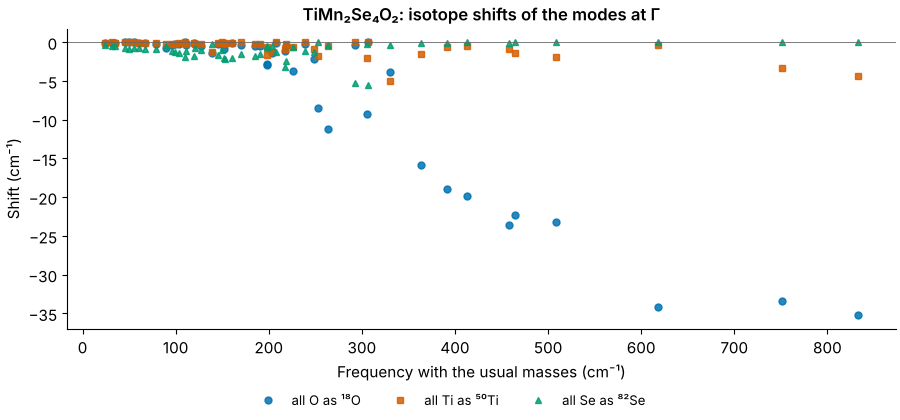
How far each real mode at Γ of polymorph S24 of TiMn2Se4O2 moves when all atoms of one element are given another isotope's mass.
